# The vibrations of Rb3Er2Cl3O12

The nominal charges in Rb3Er2Cl3O12 are Rb +1, Er +3, Cl +5 and O -2. These are the harmonic vibrations of its low states, in a learned interatomic potential.

## S1, at 0.0 meV/atom

Harmonic phonons, in a supercell of 80 atoms: the mean frequency is 7.54 THz and the highest 47.86 THz.
This small supercell only interpolates most wave vectors, so imaginary modes in it are weak evidence of instability. They came out at q = (0, 0.5, 0.5), 1.36i THz (its cell is too large to follow); q = (0, 0.5, 0), 1.36i THz (its cell is too large to follow); q = (0.5, 0, 0), 1.34i THz (its cell is too large to follow); q = (0.5, 0, 0.5), 1.34i THz (its cell is too large to follow).
On the mesh, 0.7% of the modes came out below 0.3i THz. Imaginary modes count as real in what follows.
The zero-point energy is 46.9 meV/atom. The vibrational free energy is -23.6 meV/atom at 300 K and -358.5 at 900 K, with entropies of 4.71 and 7.75 k per atom.

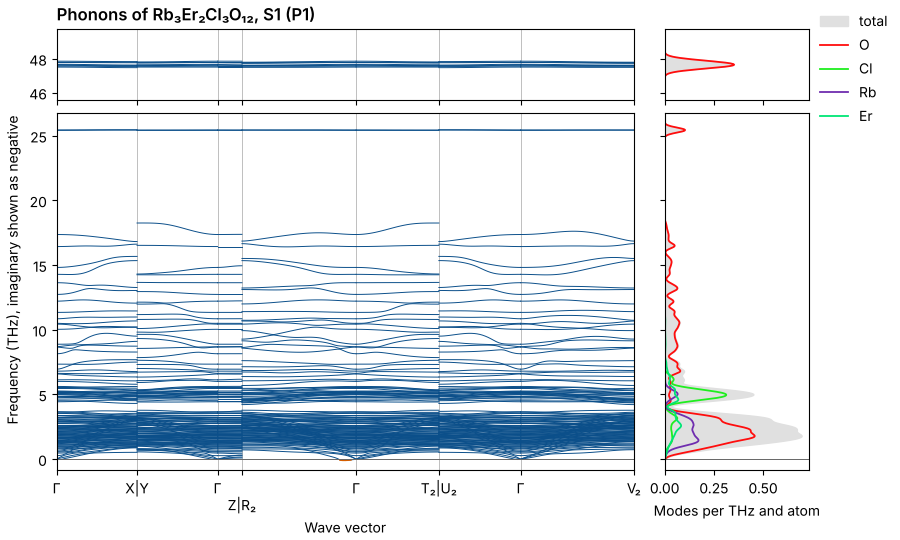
The phonon dispersion of S1, the lowest state, and its density of states by element, from finite displacements in a supercell of 1280 atoms in the learned potential, with no splitting of longitudinal and transverse optical modes at Γ (the frequency axis is broken). No branch is imaginary by more than 0.1i THz. The search's smaller supercell had given 1.36i THz at q = (0, 0.5, 0.5), which this one doesn't bear out. The top tenth of the frequency range, which ends near 47.9 THz, is 100% O by kinetic energy, and the lowest 15% of the modes are 65% O and 24% Rb.

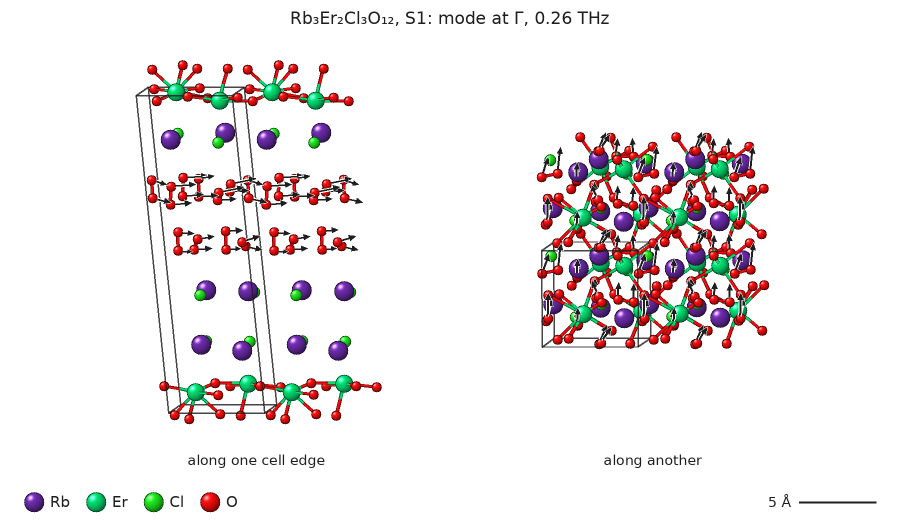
The lowest optical mode at Γ, in S1: 0.26 THz (9 cm⁻¹). By kinetic energy it is 86% O. The arrows give the atoms' displacements, much enlarged and seen along two edges of the cell. Those under 15% of the largest are left out.

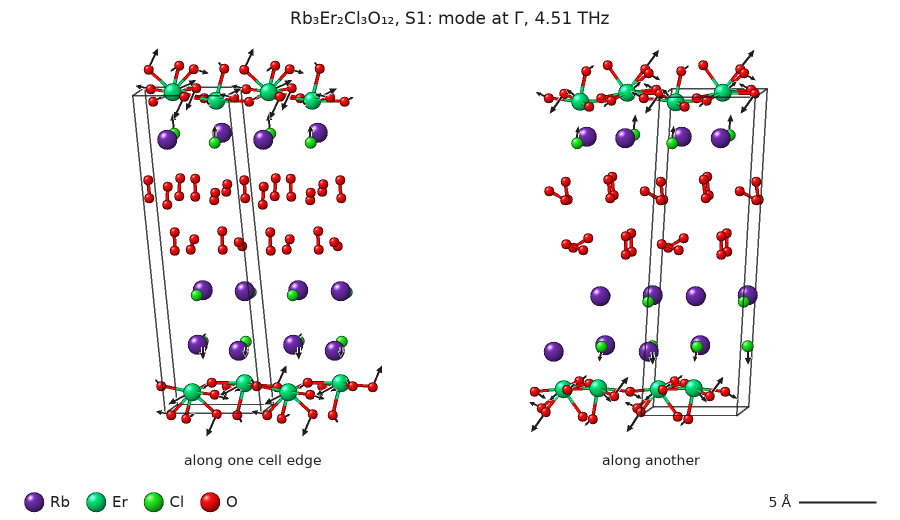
The mode at Γ in which Er carries most of the motion, in S1: 4.51 THz (150 cm⁻¹). By kinetic energy it is 83% Er. The arrows give the atoms' displacements, much enlarged and seen along two edges of the cell. Those under 15% of the largest are left out.

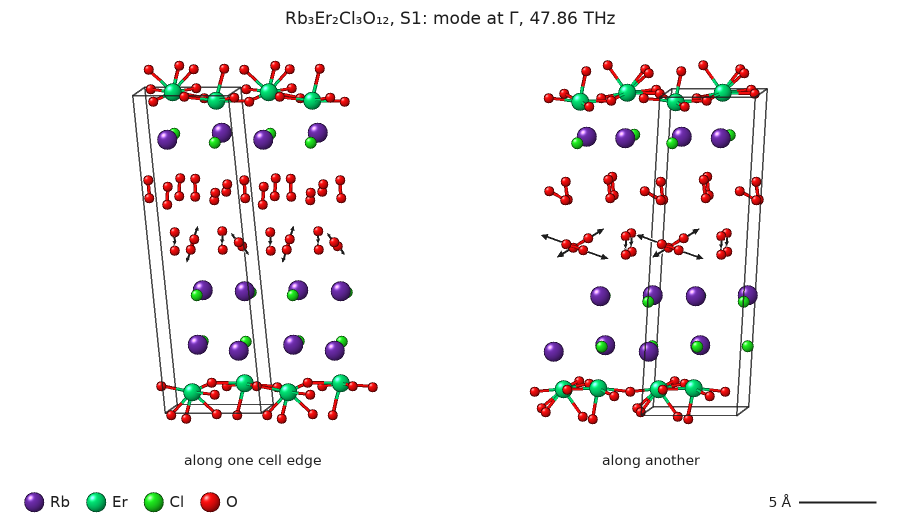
The highest mode at Γ, in S1: 47.86 THz (1596 cm⁻¹). By kinetic energy it is 100% O. The arrows give the atoms' displacements, much enlarged and seen along two edges of the cell. Those under 15% of the largest are left out.

## S2, at +0.1 meV/atom

Harmonic phonons, in a supercell of 80 atoms: the mean frequency is 7.49 THz and the highest 47.69 THz.
This small supercell only interpolates most wave vectors, so imaginary modes in it are weak evidence of instability. They came out at q = (0, 0.5, 0.5), 1.31i THz (its cell is too large to follow); q = (0, 0.5, 0), 1.30i THz (its cell is too large to follow); q = (0.5, 0, 0.5), 1.29i THz (its cell is too large to follow); q = (0.5, 0, 0), 1.29i THz (its cell is too large to follow).
On the mesh, 0.7% of the modes came out below 0.3i THz. Imaginary modes count as real in what follows.
The zero-point energy is 46.5 meV/atom. The vibrational free energy is -26.2 meV/atom at 300 K and -366.0 at 900 K, with entropies of 4.81 and 7.84 k per atom.

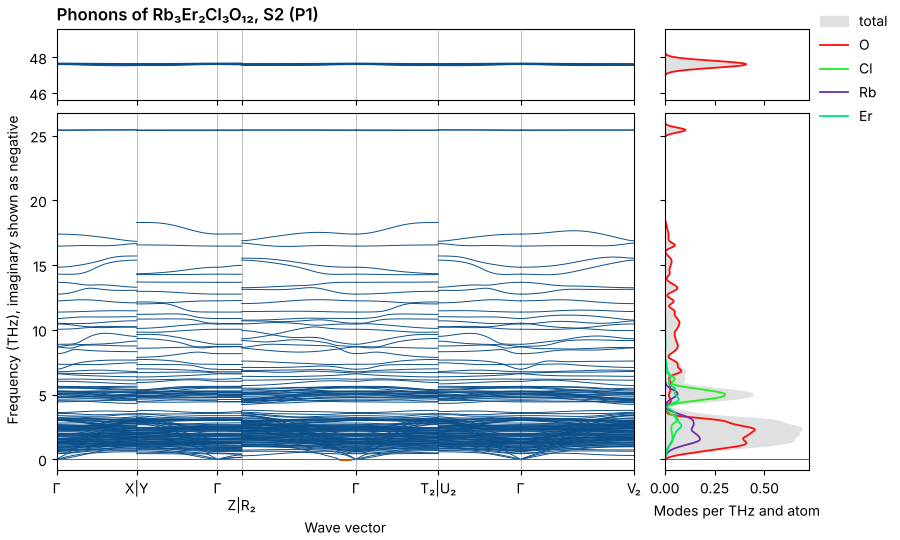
The phonon dispersion of S2, at +0.1 meV/atom, and its density of states by element, from finite displacements in a supercell of 1280 atoms in the learned potential, with no splitting of longitudinal and transverse optical modes at Γ (the frequency axis is broken). No branch is imaginary by more than 0.1i THz. The search's smaller supercell had given 1.31i THz at q = (0, 0.5, 0.5), which this one doesn't bear out. The top tenth of the frequency range, which ends near 47.7 THz, is 100% O by kinetic energy, and the lowest 15% of the modes are 73% O and 17% Rb.

## S3, at +0.3 meV/atom

Harmonic phonons, in a supercell of 120 atoms: the mean frequency is 7.62 THz and the highest 48.01 THz.
This small supercell only interpolates most wave vectors, so imaginary modes in it are weak evidence of instability. They came out at q = (0.5, 0.5, 0.5), 1.08i THz (its cell is too large to follow); q = (0.5, 0.5, 0), 1.08i THz (its cell is too large to follow); q = (0, 0, 0.5), 1.08i THz (its cell is too large to follow); q = (0, 0, 0), 1.08i THz.
On the mesh, 1.8% of the modes came out below 0.3i THz. Imaginary modes count as real in what follows.
The zero-point energy is 47.5 meV/atom. The vibrational free energy is -24.1 meV/atom at 300 K and -360.8 at 900 K, with entropies of 4.75 and 7.78 k per atom.

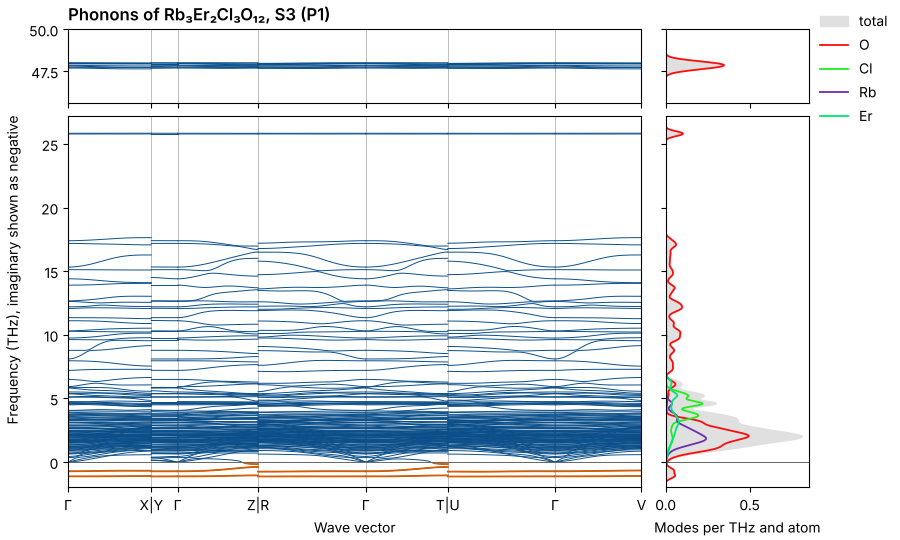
The phonon dispersion of S3, at +0.3 meV/atom, and its density of states by element, from finite displacements in a supercell of 1280 atoms in the learned potential, with no splitting of longitudinal and transverse optical modes at Γ (the frequency axis is broken). Branches fall to 1.14i THz, but the energy rises when the atoms are moved along the softest, so that may be a roughness of the potential, and is no sound sign of an instability. The top tenth of the frequency range, which ends near 48.0 THz, is 100% O by kinetic energy.
